# The orderings of TaTi4NbVPS16Cl4 on framework F3

The nominal charges in TaTi4NbVPS16Cl4 are Ta +5, Ti +4, Nb +5, V +5, P +5, S -2 and Cl -1. This lists ways in which its elements can be arranged on one framework, each relaxed, atoms and cell together. These energies come from a learned interatomic potential, not from DFT, and are for static structures at zero pressure.

Framework F3 was taken from state S33. In its cell of 56 atoms, P, Ti, V, Nb and Ta share sites, which gives 32432400 arrangements. With the shared sites taken as alike it has space group P1, and 1 symmetry operations map the cell on itself. 1401 distinct ones were relaxed. A lattice cluster expansion proposed most of them, by importance sampling, but every energy is the potential's own.

The mean cell, in Å and degrees: a 10.030, b 11.082, c 11.092, α 76.5, β 71.3, γ 71.5
Its other atoms, in fractional coordinates:
S 0.273 0.106 0.849
S 0.731 0.778 0.272
S 0.371 0.888 0.632
S 0.636 0.995 0.489
S 0.494 0.046 0.789
S 0.511 0.837 0.333
S 0.091 0.896 0.891
S 0.274 0.353 0.602
S 0.733 0.528 0.521
S 0.369 0.137 0.383
S 0.637 0.744 0.739
S 0.495 0.295 0.539
S 0.511 0.588 0.581
S 0.164 0.676 0.672
S 0.914 0.990 0.229
S 0.846 0.206 0.449
S 0.273 0.606 0.349
S 0.730 0.277 0.773
S 0.370 0.387 0.133
S 0.632 0.494 0.988
S 0.493 0.543 0.289
S 0.509 0.339 0.831
S 0.089 0.394 0.392
S 0.911 0.236 0.985
S 0.272 0.854 0.100
S 0.731 0.030 0.022
S 0.370 0.638 0.884
S 0.635 0.245 0.237
S 0.493 0.794 0.039
S 0.510 0.085 0.084
S 0.160 0.178 0.170
S 0.913 0.488 0.733
Cl 0.918 0.742 0.487
Cl 0.093 0.140 0.634
Cl 0.851 0.953 0.694
Cl 0.153 0.932 0.426
Cl 0.091 0.639 0.138
Cl 0.850 0.454 0.196
Cl 0.149 0.433 0.931
Cl 0.846 0.703 0.953
The shared sites:
1 0.381 0.117 0.608
2 0.622 0.767 0.514
3 0.888 0.988 0.446
4 0.118 0.895 0.676
5 0.379 0.865 0.858
6 0.625 0.019 0.263
7 0.902 0.710 0.719
8 0.106 0.177 0.393
9 0.374 0.614 0.112
10 0.633 0.265 0.011
11 0.884 0.454 0.953
12 0.116 0.397 0.176
13 0.381 0.360 0.357
14 0.627 0.520 0.762
15 0.900 0.209 0.217
16 0.117 0.680 0.891

Each line gives the elements on the shared sites in that order, the space group before relaxing if it isn't P1, the number of arrangements that symmetry makes the same as this one, the relaxed volume in Å³/atom, and the energy in meV per atom above the lowest state of TaTi4NbVPS16Cl4 that the search found. These are the 100 lowest of the 1401, in no order.

Ti Ti P Ti Nb Ti V Ti Ti Ta P Ti Ta Nb V Ti, ×1, 19.57, +5.5
Ti Ti P Ti Ta Ti V Ti Ti Nb P Ti Ta Nb Ti V, ×1, 19.55, +6.7
Ti Nb P Ti Ta Ti V V Ti Ti P Ti Nb Ta Ti Ti, ×1, 19.59, +4.0
Ti Ti P V Nb Nb Ti Ti Ti Ta P Ti Ta Ti V Ti, ×1, 19.58, +7.0
Ti Ta P Ti Nb Ti V Ti Ti Ti P V Ta Nb Ti Ti, ×1, 19.58, +5.3
Ti Ti P Ti Nb Ti V V Ti Ta P Ti Ta Nb Ti Ti, ×1, 19.57, +4.8
Ti Nb P Ti Ta Ti V Ti Ti Ti P Ti Nb Ta V Ti, ×1, 19.60, +4.8
Ti Ti P Ti Ti Nb V Ti Ti Nb P V Ta Ta Ti Ti, ×1, 19.59, +6.0
Ti Nb P V Ta Ti V Ti Ti Ti P Ti Ta Nb Ti Ti, ×1, 19.58, +5.0
Ti Ta P V Ta Ti V Ti Ti Ti P Ti Nb Nb Ti Ti, ×1, 19.57, +6.9
Ti Ti P Ti Nb Ta V Ti Ti Ti P Ti Ta Nb V Ti, ×1, 19.59, +5.8
Ti Ti P V Ta Ti V Ti Ti Nb P Ti Ta Nb Ti Ti, ×1, 19.56, +6.7
Ti Nb P Ti Ti Ti V Ti Ti Ta P V Ta Nb Ti Ti, ×1, 19.58, +5.8
Ti Ti P Ti Ta Ti V Ti Ti Nb P Ti Nb Ta V Ti, ×1, 19.58, +5.7
Ti Ta P Ti Ti Ti V Ti Ti Ta P V Nb Nb Ti Ti, ×1, 19.56, +6.5
Ti Ti P Ti Nb Ta V V Ti Ti P Ti Ta Nb Ti Ti, ×1, 19.58, +5.4
Ti Ti P Ti Ta Ta V Ti Ti Nb P V Nb Ti Ti Ti, ×1, 19.59, +4.9
Ti Ti P Ti Nb Nb V Ti Ti Ta P V Ta Ti Ti Ti, ×1, 19.59, +5.2
Ti Ti P Ti Ta Nb Ti V Ti Nb P Ti Ta Ti V Ti, ×1, 19.57, +6.0
Ti Ti P Ti Ta Ti V V Ti Nb P Ti Nb Ta Ti Ti, ×1, 19.57, +4.9
Ti Ti P Ti Ti Nb V V Ti Ta P Ti Nb Ta Ti Ti, ×1, 19.55, +7.0
Ti Nb P Ti Ti Ti V Ti Ti Ta P Ti Ta Nb V Ti, ×1, 19.59, +5.8
Ti Ti P Ti Ta Ti V Ti Ti Nb P V Nb Ta Ti Ti, ×1, 19.57, +5.2
Ti Ti P Ti Nb Ta V Ti Ti Ta P Ti Ti Nb V Ti, ×1, 19.57, +6.7
Ti Ti P Ti Nb Nb V V Ti Ta P Ti Ta Ti Ti Ti, ×1, 19.58, +4.2
Ti Ti P Ti Ti Ta V V Ti Nb P Ti Ta Nb Ti Ti, ×1, 19.56, +6.3
Ti Ti P Ti Ta Ta V V Ti Nb P Ti Nb Ti Ti Ti, ×1, 19.59, +3.7
Ti Ti P Ti Nb Ta V Ti Ti Ti P V Ta Nb Ti Ti, ×1, 19.57, +6.9
Ti Ta P Ti Ti Nb V V Ti Nb P Ti Ta Ti Ti Ti, ×1, 19.60, +7.0
Ti Nb P Ti Ti Ti V V Ti Ta P Ti Ta Nb Ti Ti, ×1, 19.57, +5.5
Ti Ti P Ti Ti Ta V Ti Ti Nb P Ti Ta Nb V Ti, ×1, 19.58, +6.4
Ti Ti P Ti Ta Nb V Ti Ti Nb P Ti Ta Ti Ti V, ×1, 19.57, +6.3
Ti Ti P Ti Nb Nb V Ti Ti Ta P Ti Ta Ti V Ti, ×1, 19.59, +5.0
Ti Nb P Ti Ta Ti Ti V Ti Ti P Ti Ta Nb V Ti, ×1, 19.59, +6.8
Ti Ti P Ti Ta Ta V Ti Ti Nb P Ti Nb Ti V Ti, ×1, 19.59, +4.3
Ti Ti P Ti Ti Nb V V Ti Nb P Ti Ta Ta Ti Ti, ×1, 19.59, +5.2
Ti Nb P Ti Ti Ta V Ti Ti Ti P Ti Ta Nb V Ti, ×1, 19.60, +6.2
Ti Ti P Ti Ta Nb V V Ti Ti P Ti Ta Nb Ti Ti, ×1, 19.60, +6.5
Ti Ti P Ti Nb Ti V Ti Ti Ta P V Ta Nb Ti Ti, ×1, 19.55, +5.0
Ti Ti P Ti Ti Nb V Ti Ti Nb P Ti Ta Ta V Ti, ×1, 19.59, +5.7
Ti Ta P Ti Ti Ti V Ti Ti Nb P V Ta Nb Ti Ti, ×1, 19.57, +6.9
Ti Ti P V Ta Nb V Ti Ti Nb P Ti Ta Ti Ti Ti, ×1, 19.58, +5.6
Ti Nb P V Ta Ti V Ti Ti Ti P Ti Nb Ta Ti Ti, ×1, 19.56, +6.7
Ti Ti P Ti Ta Ti V Ti Ti Ta P V Nb Nb Ti Ti, ×1, 19.57, +4.8
Ti Ti P Ti Ta Nb V Ti Ti Nb P V Ta Ti Ti Ti, ×1, 19.60, +3.3
Ti Ti P Ti Nb Ta V Ti Ti Nb P Ti Ti Ta V Ti, ×1, 19.57, +5.6
Ti Ti P V Ta Nb Ti Ti Ti Ta P V Nb Ti Ti Ti, ×1, 19.57, +7.1
Ti Ti P Ti Ta Nb Ti V Ti Nb P Ti Ta Ti Ti V, ×1, 19.58, +5.1
Ti Ti P Ti Ta Nb V Ti Ti Ti P V Nb Ta Ti Ti, ×1, 19.58, +7.1
Ti Ti P V Ta Ti Ti Ti Ti Nb P V Ta Nb Ti Ti, ×1, 19.55, +6.8
Ti Nb P Ti Ta Ti V Ti Ti Ti P Ti Ta Nb V Ti, ×1, 19.61, +3.1
Ti Ti P Ti Nb Ta V V Ti Nb P Ti Ti Ta Ti Ti, ×1, 19.56, +6.5
Ti Ti P Ti Ta Nb Ti Ti Ti Nb P Ti Ta Ti V V, ×1, 19.59, +5.6
Ti Ta P Ti Ta Ti V V Ti Ti P Ti Nb Nb Ti Ti, ×1, 19.59, +4.3
Ti Nb P Ti Ta Ti V V Ti Ti P Ti Ta Nb Ti Ti, ×1, 19.60, +2.2
Ti Ti P Ti Ta Nb V V Ti Ta P Ti Nb Ti Ti Ti, ×1, 19.59, +3.8
Ti Ti P Ti Ta Ti V V Ti Nb P Ti Ta Nb Ti Ti, ×1, 19.58, +3.7
Ti Ti P Ti Nb Ta V V Ti Nb P Ti Ta Ti Ti Ti, ×1, 19.58, +4.1
Ti Ti P Ti Ta Ta V Ti Ti Ti P V Nb Nb Ti Ti, ×1, 19.58, +6.6
Ti Ti P Ti Nb Ta V V Ti Ti P Ti Nb Ta Ti Ti, ×1, 19.58, +6.9
Ti Ti P Ti Nb Ti V Ti Ti Nb P V Ta Ta Ti Ti, ×1, 19.56, +5.2
Ti Ti P Ti Ti Ta V Ti Ti Nb P V Nb Ta Ti Ti, ×1, 19.56, +6.6
Ti Ti P V Ta Nb Ti V Ti Nb P Ti Ta Ti Ti Ti, ×1, 19.58, +4.6
Ti Ti P Ti Ta Ti Ti Ti Ti Nb P V Ta Nb Ti V, ×1, 19.55, +6.9
Ti Ti P Ti Ta Ti V Ti Ti Nb P Ti Ta Nb V Ti, ×1, 19.59, +4.5
Ti Ti P Ti Ta Nb V Ti Ti Ta P Ti Nb Ti V Ti, ×1, 19.59, +4.5
Ti Ti P Ti Ta Nb V Ti Ti Nb P V Ti Ta Ti Ti, ×1, 19.59, +6.8
Ti Ti P Ti Nb Ta V Ti Ti Nb P Ti Ta Ti V Ti, ×1, 19.58, +4.8
Ti Ti P Ti Nb Ta V Ti Ti Ti P Ti Nb Ta V Ti, ×1, 19.59, +7.1
Ti Ti P Ti Ti Ta V Ti Ti Nb P Ti Nb Ta V Ti, ×1, 19.57, +5.7
Ti Ti P Ti Nb Ti V Ti Ti Nb P Ti Ta Ta V Ti, ×1, 19.58, +5.8
Ti Ti P Ti Ta Ti Ti Ti Ti Nb P Ti Ta Nb V V, ×1, 19.57, +6.9
Ti Nb P Ti Ta Nb V V Ti Ti P Ti Ta Ti Ti Ti, ×1, 19.59, +6.1
Ti Nb P Ti Ta Ta V Ti Ti Ti P Ti Ti Nb V Ti, ×1, 19.61, +6.2
Ti Ti P Ti Ta Nb V V Ti Nb P Ti Ti Ta Ti Ti, ×1, 19.60, +6.0
Ti Nb P V Ta Ti Ti V Ti Ti P Ti Ta Nb Ti Ti, ×1, 19.57, +5.0
Ti Ti P V Ta Nb Ti Ti Ti Nb P V Ta Ti Ti Ti, ×1, 19.59, +5.4
Ti Ti P Ti Ta Ti Ti V Ti Nb P Ti Ta Nb Ti V, ×1, 19.55, +6.4
Ti Ti P Ti Nb Ti V V Ti Nb P Ti Ta Ta Ti Ti, ×1, 19.57, +5.0
Ti Nb P Ti Ta Nb V Ti Ti Ti P Ti Ta Ti V Ti, ×1, 19.60, +6.9
Ti Ti P Ti Ta Ta V V Ti Ti P Ti Nb Nb Ti Ti, ×1, 19.59, +5.2
Ti Ti P Ti Ta Nb V Ti Ti Nb P Ti Ti Ta V Ti, ×1, 19.60, +5.8
Ti Ti P Ti Nb Ta V Ti Ti Nb P V Ta Ti Ti Ti, ×1, 19.57, +5.3
Ti Ti P Ti Ta Ti V Ti Ti Nb P V Ta Nb Ti Ti, ×1, 19.58, +4.0
Ti Nb P Ti Ta Ti V Ti Ti Ti P V Ta Nb Ti Ti, ×1, 19.59, +3.2
Ti Ta P Ti Ta Ti V Ti Ti Ti P V Nb Nb Ti Ti, ×1, 19.58, +5.3
Ti Ti P Ti Ta Ta V V Ti Nb P Ti Ti Nb Ti Ti, ×1, 19.57, +6.5
Ti Ti P Ti Ta Nb V Ti Ti Ti P Ti Nb Ta V Ti, ×1, 19.58, +6.3
Ti Ti P V Ta Ti Ti Ti Ti Nb P Ti Ta Nb V Ti, ×1, 19.57, +7.1
Ti Ti P Ti Ta Ti V Ti Ti Ta P Ti Nb Nb V Ti, ×1, 19.58, +5.3
Ti Ti P Ti Ta Nb V Ti Ti Nb P Ti Ta Ti V Ti, ×1, 19.61, +3.1
Ti Nb P Ti Ti Ta V V Ti Ti P Ti Nb Ta Ti Ti, ×1, 19.57, +6.8
Ti Ti P Ti Ta Nb Ti Ti Ti Nb P V Ta Ti Ti V, ×1, 19.57, +6.4
Ti Ti P Ti Ta Nb V V Ti Ti P Ti Nb Ta Ti Ti, ×1, 19.59, +5.9
Ti Ti P V Ta Ti Ti V Ti Nb P Ti Ta Nb Ti Ti, ×1, 19.55, +6.8
Ti Ti P V Ta Nb Ti V Ti Ta P Ti Nb Ti Ti Ti, ×1, 19.57, +6.4
Ti Ti P Ti Ta Ta V Ti Ti Nb P Ti Ti Nb V Ti, ×1, 19.59, +5.6
Ti Ti P Ti Ta Nb V V Ti Nb P Ti Ta Ti Ti Ti, ×1, 19.60, +2.2
Ti Ti P Ti Ta Ti V V Ti Ta P Ti Nb Nb Ti Ti, ×1, 19.57, +4.6
Ti Nb P Ti Nb Ti V Ti Ti Ti P Ti Ta Ta V Ti, ×1, 19.59, +4.8

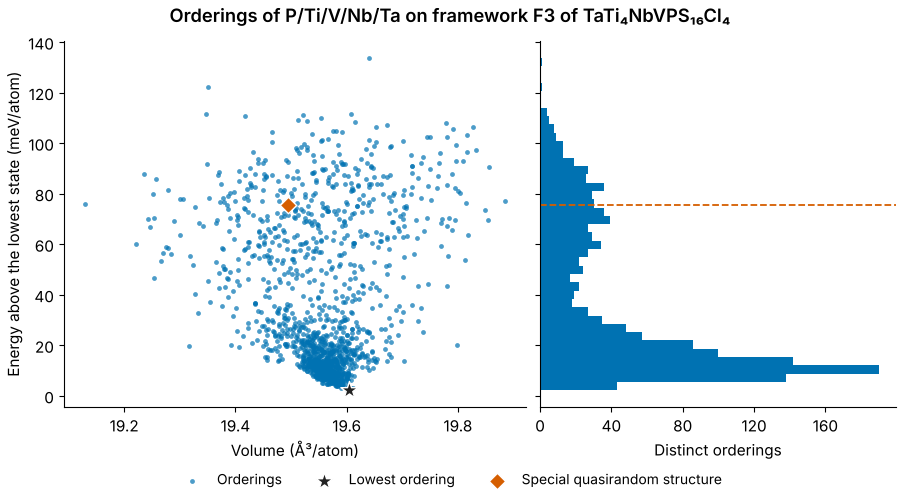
A sample of 1,401 orderings of P/Ti/V/Nb/Ta in the 56-atom cell of framework F3, weighted towards low energies, lies from +2.2 to +133.7 meV/atom once relaxed. The special quasirandom structure lies at +75.5.
